# Inelastic neutron scattering: Tl2GaRhF6, polymorph S3

The nominal charges in Tl2GaRhF6 are Tl +1, Ga +1, Rh +3 and F -1.

The phonons here are calculated in the learned interatomic potential that was used for the structure search.

A neutron that creates a phonon loses that phonon's energy, so the scattering at each momentum transfer Q maps the spectrum. For one mode of angular frequency ω and eigenvector e, the strength is |Σ b·exp(−Q·U·Q/2)·(Q·e)/√m|²·(n + 1)·ħ/(2ω). Σ runs over the primitive cell's N atoms, b is the natural element's coherent scattering length in pymatgen's table, U the atom's mean square displacement, m its mass and n the mode's occupation. The dynamical matrix is taken at Q with the atoms' positions in its phases, so e already holds the phase factor through which the atoms interfere. S(Q, E) is the sum of the strengths in an energy bin, averaged over the directions of Q, and divided by N and by the bin's width. Modes under 0.1 THz are left out.

## Polymorph S3

The phonons are the learned potential's, from a supercell of 2800 atoms. In each of 40 shells of Q, 0.25 1/Å thick, 100 vectors were drawn at random. The table gives S(Q, E) in thousandths of fm² per meV and atom, averaged over ranges of Q in 1/Å. Empty rows are skipped. Below the optical modes the scattering comes from few of the vectors, and is the least sure. Warming fills the low modes, but its thermal factor also weakens every one-phonon line, so the warm spectrum can lie under the cold one at high energies.

| Energy (meV) | 20 K, Q 0 to 2 | 20 K, Q 2 to 4 | 20 K, Q 4 to 6 | 20 K, Q 6 to 8 | 20 K, Q 8 to 10 | 300 K, Q 2 to 10 |
| --- | --- | --- | --- | --- | --- | --- |
| 0.0 to 1.9 | 1.3 | 23.0 | 62.6 | 144.4 | 161.9 | 481.9 |
| 1.9 to 3.8 | 7.8 | 88.4 | 221.4 | 389.4 | 566.2 | 866.4 |
| 3.8 to 5.7 | 6.1 | 69.9 | 176.6 | 307.7 | 457.7 | 547.6 |
| 5.7 to 7.6 | 4.6 | 48.4 | 122.9 | 218.0 | 329.6 | 328.5 |
| 7.6 to 9.5 | 3.8 | 36.5 | 94.8 | 172.0 | 240.0 | 211.3 |
| 9.5 to 11.4 | 3.8 | 34.8 | 85.2 | 154.2 | 198.2 | 161.4 |
| 11.4 to 13.3 | 4.1 | 39.4 | 93.9 | 164.5 | 229.4 | 161.3 |
| 13.3 to 15.2 | 3.8 | 34.8 | 85.5 | 160.5 | 204.6 | 135.6 |
| 15.2 to 17.1 | 2.5 | 25.6 | 58.1 | 114.9 | 148.0 | 89.0 |
| 17.1 to 19.0 | 2.0 | 23.2 | 54.8 | 96.8 | 126.2 | 73.9 |
| 19.0 to 20.9 | 1.2 | 13.2 | 30.6 | 58.4 | 81.5 | 44.0 |
| 20.9 to 22.8 | 2.0 | 21.8 | 52.3 | 87.8 | 117.4 | 61.0 |
| 22.8 to 24.7 | 1.7 | 16.8 | 39.3 | 73.9 | 94.3 | 44.8 |
| 24.7 to 26.6 | 1.6 | 12.9 | 34.2 | 58.0 | 81.1 | 36.9 |
| 26.6 to 28.5 | 1.0 | 7.2 | 19.6 | 35.1 | 49.7 | 20.5 |
| 28.5 to 30.4 | 2.5 | 17.4 | 43.0 | 73.3 | 110.7 | 44.1 |
| 30.4 to 32.3 | 2.2 | 11.2 | 30.2 | 55.3 | 78.7 | 28.3 |
| 32.3 to 34.2 | 3.5 | 21.1 | 53.0 | 97.3 | 133.6 | 50.5 |
| 34.2 to 36.1 | 2.9 | 17.0 | 43.6 | 79.8 | 110.1 | 41.2 |
| 36.1 to 38.0 | 1.2 | 6.5 | 16.9 | 31.1 | 45.7 | 15.5 |
| 38.0 to 39.9 | 0.8 | 5.0 | 13.1 | 23.1 | 32.9 | 12.3 |
| 39.9 to 41.8 | 1.6 | 12.6 | 32.7 | 56.1 | 82.6 | 29.6 |
| 41.8 to 43.7 | 0.9 | 4.9 | 12.3 | 22.4 | 31.2 | 12.1 |
| 43.7 to 45.6 | 0.6 | 4.8 | 11.6 | 20.6 | 29.3 | 11.5 |
| 45.6 to 47.5 | 1.2 | 7.9 | 21.2 | 37.2 | 53.3 | 20.2 |
| 47.5 to 49.4 | 1.2 | 7.0 | 19.0 | 29.6 | 48.5 | 16.7 |
| 49.4 to 51.4 | 0.4 | 2.5 | 6.3 | 11.1 | 16.4 | 5.4 |
| 53.3 to 55.2 | 1.1 | 6.5 | 16.1 | 27.1 | 40.7 | 13.4 |
| 55.2 to 57.1 | 0.1 | 0.5 | 1.5 | 2.5 | 4.3 | 1.0 |
| 57.1 to 59.0 | 0.9 | 6.5 | 17.6 | 31.4 | 48.8 | 16.7 |
| 59.0 to 60.9 | 0.3 | 1.4 | 3.8 | 5.9 | 11.5 | 3.6 |
| 60.9 to 62.8 | 0.4 | 2.8 | 7.2 | 11.6 | 20.1 | 6.8 |
| 62.8 to 64.7 | 1.0 | 4.4 | 12.2 | 17.7 | 33.3 | 11.0 |
| 64.7 to 66.6 | 1.7 | 6.4 | 17.8 | 29.9 | 45.7 | 15.2 |
| 66.6 to 68.5 | 1.0 | 4.1 | 10.4 | 19.4 | 28.7 | 9.2 |
| 68.5 to 70.4 | 0.3 | 1.2 | 3.5 | 5.2 | 9.0 | 2.5 |
| 70.4 to 72.3 | 0.3 | 0.9 | 2.3 | 4.2 | 6.4 | 2.2 |
| 72.3 to 74.2 | 0.9 | 2.6 | 7.1 | 12.0 | 20.4 | 6.7 |

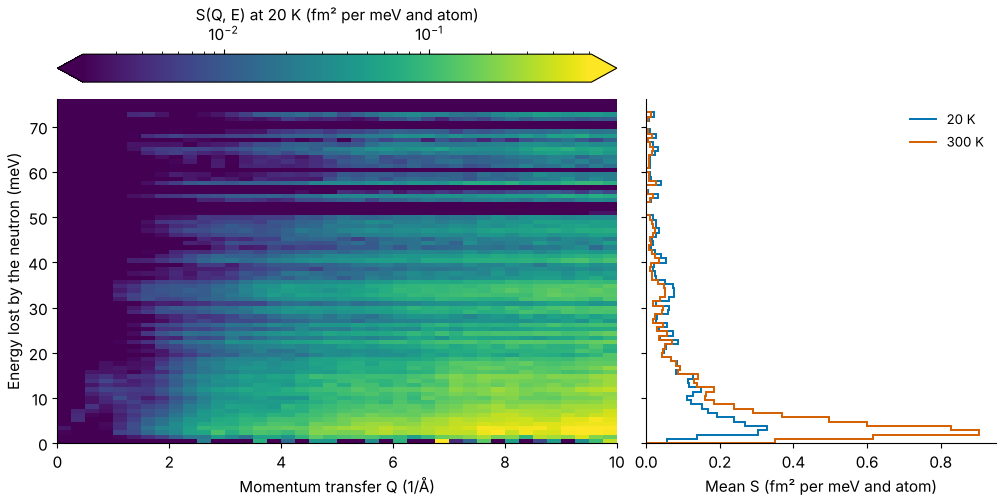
The coherent one-phonon scattering by a powder of S3 at 20 K (left, on a logarithmic scale), and its mean over Q from 2 to 10 1/Å at two temperatures (right). The speckle comes from sampling 100 vectors in each shell of Q.

These are the peaks of the mean spectrum at 20 K. A peak is a bin, 0.95 meV wide, that stands over three combined standard errors above the dip between it and any higher one. The search starts after the first bin that lies wholly above 0.1 THz, and at most the ten highest are listed.

| Energy (meV) | THz | S (fm² per meV and atom) | Standard error of S over ten batches of directions |
| --- | --- | --- | --- |
| 3.3 | 0.80 | 0.3292 | ±0.0061 |
| 11.9 | 2.87 | 0.1479 | ±0.0026 |
| 14.7 | 3.56 | 0.1283 | ±0.0026 |
| 16.6 | 4.02 | 0.0918 | ±0.0017 |
| 22.3 | 5.40 | 0.0854 | ±0.0015 |
| 24.2 | 5.86 | 0.0736 | ±0.0009 |
| 26.2 | 6.32 | 0.0575 | ±0.0021 |
| 30.0 | 7.24 | 0.0630 | ±0.0013 |
| 32.8 | 7.93 | 0.0767 | ±0.0008 |
| 40.4 | 9.77 | 0.0526 | ±0.0008 |

## Limits

As a test, six supercells were drawn from the harmonic phonons' own distribution of displacements, with zero-point motion. This is the rms force that the harmonic constants miss in them, as a share of the whole, at the first of 100, 300 and 600 K where it passes 40%. The test's supercell is smaller than the phonons', and has harmonic constants of its own. A large share need not shift an element's mean frequency much.

| T (K) | All atoms of S3 | F | Ga | Rh | Tl |
| --- | --- | --- | --- | --- | --- |
| 300 | 35% | 34% | 30% | 28% | 54% |
| 600 | 45% | 46% | 40% | 42% | 55% |

The bars cover the sampling alone. Incoherent scattering, absorption, scattering by several phonons and the modes' widths are left out, as is which Q and E an instrument can reach. In S3 45% of the rms force at 600 K isn't harmonic, so its values at that temperature and above are rough. For Tl in S3 54% of the rms force isn't harmonic at 300 K, so that element's motion is rough from there. No separate long-range electric term is added to the phonons, so the splitting of longitudinal from transverse optical modes is missing at Γ and rough near it. Neutrons are strongly absorbed by natural Rh, and that absorption is left out. The potential has no spins, and magnetic scattering is left out.
